# Polymorphs under pressure: K16CaPb11Br32O4, polymorph F1

DFT here is VASP in r²SCAN+rVV10.

The nominal charges in K16CaPb11Br32O4 are K +1, Ca +2, Pb +2, Br -1 and O -2.

## The polymorphs of K16CaPb11Br32O4 under pressure

Pressure favours the denser polymorph, since its free energy rises at a rate equal to its volume. All are counted from F1, which has the lowest free energy at 300 K among those calculated in DFT, though it need not have the lowest static energy. To first order, one that lies ΔF above it and differs in volume by ΔV overtakes it at P = −ΔF/ΔV, where one GPa times one Å³ is 6.2415 meV. The static energy ΔE gives a second estimate, without vibrations or the orderings' entropy.

No new runs are needed for this. A static energy is that of the polymorph's lowest state, as it was relaxed for the ranking in r²SCAN+rVV10, with no spin–orbit coupling, and a volume is the mean over its states by their shares at 300 K. The free energies are those of the polymorphs' ranking, which adds the learned potential's harmonic vibrations and the orderings' entropy to DFT's energies. A relaxation settles a volume only roughly, so a ΔV within a chosen 0.5%, here 0.161 Å³/atom, is taken to leave the crossing unresolved.

| polymorph | volume (Å³/atom) | ΔV (Å³/atom) | ΔF at 300 K (meV/atom) | static ΔE (meV/atom) | crossing at 300 K (GPa) | static crossing (GPa) |
| --- | --- | --- | --- | --- | --- | --- |
| F1 | 32.005 | 0.000 | 0.00 | 0.00 | — | — |
| F3 | 32.463 | +0.458 | +11.34 | +10.82 | none | none |
| F2 | 33.886 | +1.881 | +11.41 | +11.28 | none | none |
| S242 | 33.158 | +1.153 | +12.41 | +12.02 | none | none |
| S232 | 33.364 | +1.359 | +13.56 | +13.13 | none | none |
| S274 | 33.091 | +1.086 | +13.67 | +13.11 | none | none |
| S682 | 34.008 | +2.003 | +19.47 | +19.36 | none | none |
| S1656 | 32.386 | +0.381 | +26.20 | +23.69 | none | none |
| S2336 | 34.846 | +2.841 | +38.16 | +39.10 | none | none |

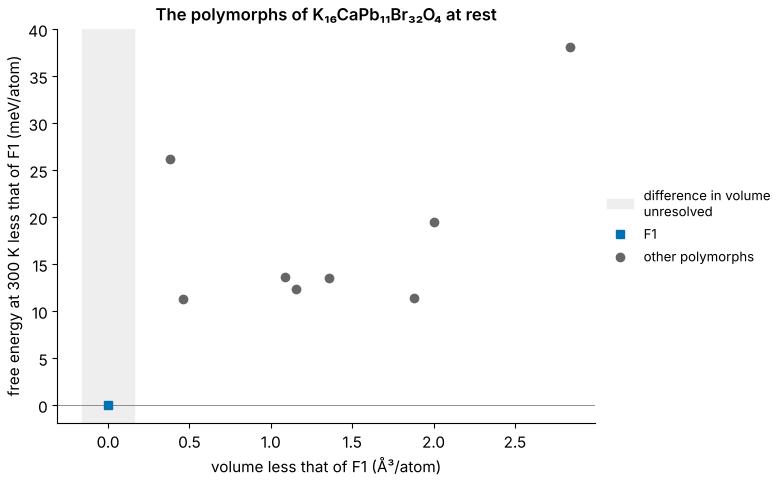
Each polymorph's free energy at 300 K against its static volume, both counted from those of F1. Pressure favours the points to the left.

First order neglects that two polymorphs may compress differently, so it holds only at a pressure that is small beside the bulk modulus. That of F1's main ordering is 15.6 GPa, and the order is followed to a fifth of it, 3.1 GPa. No polymorph that is more than 0.5% denser overtakes F1 at 300 K up to 3.1 GPa.

### How far to trust it

The thermal terms are the learned potential's and harmonic, which is poor for a polymorph with soft modes, and nothing here measures their error. The volumes are static ones at rest, so thermal expansion is left out. Only polymorphs that were calculated in DFT are compared, so a denser one that is high at rest would be missed, and so would decomposition into other compounds.
